# Compression and biaxial strain: K2CrPdO5, polymorph S43

The nominal charges in K2CrPdO5 are K +1, Cr +6, Pd +2 and O -2.

## Compression and biaxial strain of K2CrPdO5, polymorph S43

The elastic constants hold for small strains. These calculations go further, to see how the crystal stiffens under pressure, which of its bonds give way, and what it would cost to hold it to a substrate. They also follow its gap.

### The set-up

The settings and the unstrained structure are those of the elastic constants: VASP with plane waves up to 600 eV and r²SCAN+rVV10, in a cell of 36 atoms with a 4×3×2 k-mesh. There is no spin polarisation or spin–orbit coupling. Normal stresses first have the finite basis's offset taken off, which the strained cells put at 0.548 GPa, with tension positive, times the unstrained volume over the cell's own. The unstrained cell keeps a stress of -0.040 -0.035 -0.025 0.000 -0.003 0.000 GPa, with tension positive and in the order xx, yy, zz, yz, xz, xy. All pressures, stresses and energies here are counted from the unstrained cell's. A gap is the least over the k-mesh and the two k-points at which an earlier k-mesh had its band edges, so an edge that moved elsewhere, or to another k-point that was equivalent before the strain, would be missed. The k-points are in the calculated cell's reciprocal vectors. A relaxation starts from a guess in the open learned potential PET-OMat, as far as that stays near the start, and DFT takes it to forces under 10 meV/Å, or 20 after eight points. One that doesn't get there may end by repeating its best geometry. For each point the listings have VASP's last cycle, its energy in eV and its stress, and then the largest force. The stress is in kbar, in the order xx, yy, zz, xy, yz, zx, and is positive in compression, so a tenth of the mean of the first three is a pressure in GPa. The unstrained cell's last point was:

```
DAV:  14    -0.393377958648E+03   -0.27139E-08   -0.38129E-08  2664   0.219E-03
   1 F= -.39337796E+03 E0= -.39337796E+03  d E =-.995030E-40
  in kB      -5.08124    -5.13329    -5.23496     0.00000     0.00000     0.03449
```

The levels, in eV, are:

```
on the mesh  k = 0.0000 0.0000 0.5000  highest filled 3.6102  lowest empty 4.7352
on the mesh  k = 0.2500 0.3333 0.0000  highest filled 3.5627  lowest empty 4.6357
at an edge   k = 0.0000 0.0000 0.5000  highest filled 3.6102  lowest empty 4.7352
at an edge   k = 0.2500 0.3333 0.0000  highest filled 3.5627  lowest empty 4.6357
```

The gap is 4.6357 − 3.6102 = 1.0255 eV.

### Under pressure

At each pressure the cell and the atoms relax to the least enthalpy, E + PV. The cell keeps its atoms and whatever symmetry it has, so a transition that needs a larger or less symmetric one would not show. Space groups are those found within 0.01 Å.

At a target of 1.50 GPa the points were:

```
point 1
DAV:  14    -0.393293171807E+03   -0.85199E-06   -0.99574E-06  4640   0.282E-02
   1 F= -.39329317E+03 E0= -.39329317E+03  d E =-.133357E-25
  in kB       7.19630     7.43250     7.35274     0.00000     0.00000     0.08468
  largest force 60.1 meV/Å
point 2
DAV:  15    -0.393292133929E+03    0.12987E-05   -0.46030E-06  3728   0.227E-02
   1 F= -.39329213E+03 E0= -.39329213E+03  d E =-.347755E-12
  in kB       6.50350     8.48772     8.11905     0.00000     0.00000    -0.75545
  largest force 262.1 meV/Å
point 3
DAV:  15    -0.393290286001E+03    0.28776E-07   -0.25104E-06  3368   0.188E-02
   1 F= -.39329029E+03 E0= -.39329029E+03  d E =-.121264E-19
  in kB      10.88221    10.16567    10.26884     0.00000     0.00000     0.14307
  largest force 70.7 meV/Å
point 4
DAV:  14    -0.393293279315E+03   -0.45725E-06   -0.37180E-06  3624   0.185E-02
   1 F= -.39329328E+03 E0= -.39329328E+03  d E =-.936460E-18
  in kB       9.80837     9.84094     9.85388     0.00000     0.00000     0.02940
  largest force 17.3 meV/Å
point 5
DAV:  11    -0.393294347795E+03    0.16153E-07   -0.40327E-06  3496   0.198E-02
   1 F= -.39329435E+03 E0= -.39329435E+03  d E =-.197769E-16
  in kB       9.53024     9.57366     9.33475     0.00000     0.00000     0.03127
  largest force 18.5 meV/Å
point 6
DAV:  11    -0.393294536640E+03   -0.47650E-06   -0.86241E-06  4376   0.294E-02
   1 F= -.39329454E+03 E0= -.39329454E+03  d E =-.240704E-15
  in kB       9.77043     9.65725     9.47891     0.00000     0.00000     0.02884
  largest force 13.9 meV/Å
point 7
DAV:  11    -0.393293917113E+03   -0.48974E-06   -0.77850E-06  4280   0.314E-02
   1 F= -.39329392E+03 E0= -.39329392E+03  d E =-.395136E-15
  in kB       9.77420     9.69773     9.60835     0.00000     0.00000     0.04382
  largest force 20.4 meV/Å
point 8
DAV:  11    -0.393293705147E+03   -0.12224E-06   -0.31692E-06  3176   0.186E-02
   1 F= -.39329371E+03 E0= -.39329371E+03  d E =-.161851E-14
  in kB      10.12910     9.92507    10.01002     0.00000     0.00000     0.04542
  largest force 28.1 meV/Å
point 9
DAV:  10    -0.393293583192E+03    0.34431E-06   -0.11985E-05  4960   0.219E-02
   1 F= -.39329358E+03 E0= -.39329358E+03  d E =-.244427E-14
  in kB       9.86990     9.73990     9.74000     0.00000     0.00000     0.04260
  largest force 8.7 meV/Å
```

The last point's cell, positions and forces are:

```
  volume of cell :      522.67
      direct lattice vectors                 reciprocal lattice vectors
    -0.000000000 -5.415827103  0.000000000     0.000000000 -0.184644004  0.000000000
    -7.100649242 -0.000000000  0.004155906    -0.140832898  0.000000000 -0.001204817
     0.116274280  0.000000000-13.591480648    -0.000043063  0.000000000 -0.073575870

 POSITION                                       TOTAL-FORCE (eV/Angst)
 -----------------------------------------------------------------------------------
     -6.95708     -1.35396    -12.45730         0.006635     -0.000000     -0.000676
     -0.02730     -4.06187     -1.13002        -0.006635     -0.000000      0.000676
     -6.60048     -1.35396     -4.50888        -0.003579     -0.000000      0.001436
     -0.38390     -4.06187     -9.07844         0.003579     -0.000000     -0.001436
     -6.08278     -1.35396     -7.10487        -0.002449     -0.000000     -0.005763
     -0.90159     -4.06187     -6.48246         0.002449     -0.000000      0.005763
     -2.27064     -1.35396     -0.27807        -0.002049     -0.000000     -0.004415
     -4.71373     -4.06187    -13.30926         0.002049     -0.000000      0.004415
     -2.37687     -5.41087     -3.39096         0.000804      0.000454      0.000311
     -2.37687     -2.71287     -3.39096         0.000804     -0.000454      0.000311
     -4.60751     -0.00495    -10.19636        -0.000804     -0.000454     -0.000311
     -4.60751     -2.70296    -10.19636        -0.000804      0.000454     -0.000311
     -2.51749     -2.70045     -8.11264        -0.000656      0.000488     -0.000997
     -1.99179     -0.00748    -11.55789        -0.000880      0.001909      0.003639
     -4.99258     -2.71539     -2.02944         0.000880      0.001909     -0.003639
     -4.46688     -5.40836     -5.47469         0.000656      0.000488      0.000997
     -4.99258     -5.40835     -2.02944         0.000880     -0.001909     -0.003639
     -4.46688     -2.71538     -5.47469         0.000656     -0.000488      0.000997
     -2.51749     -0.00747     -8.11264        -0.000656     -0.000488     -0.000997
     -1.99179     -2.70043    -11.55789        -0.000880     -0.001909      0.003639
     -0.36161     -1.35396     -2.05119        -0.000687     -0.000000     -0.000767
     -0.00464     -4.06187     -4.08837        -0.000202     -0.000000      0.000330
     -6.97973     -1.35396     -9.49896         0.000202     -0.000000     -0.000330
     -6.62276     -4.06187    -11.53613         0.000687     -0.000000      0.000767
     -1.89934     -1.35396     -5.77938        -0.002015     -0.000000     -0.000925
     -5.08504     -4.06187     -7.80794         0.002015     -0.000000      0.000925
     -4.49261     -1.35396    -12.57618         0.000897     -0.000000      0.002671
     -2.49177     -4.06187     -1.01115        -0.000897     -0.000000     -0.002671
     -5.49560     -4.06187     -1.21480         0.003318     -0.000000      0.000204
     -5.40198     -1.35396     -5.62423         0.004725     -0.000000      0.000628
     -1.58240     -4.06187     -7.96309        -0.004725     -0.000000     -0.000628
     -1.48878     -1.35396    -12.37252        -0.003318     -0.000000     -0.000204
     -3.33218     -4.06187    -10.80781         0.006198     -0.000000     -0.000571
     -3.65220     -1.35396     -2.77952        -0.006198     -0.000000      0.000571
     -3.41242     -4.06187     -4.36501        -0.004651     -0.000000      0.007366
     -3.57195     -1.35396     -9.22232         0.004651     -0.000000     -0.007366
 -----------------------------------------------------------------------------------
    total drift:                               -0.000000     -0.000000      0.000000
```

The levels, in eV, are:

```
on the mesh  k = 0.0000 0.0000 0.5000  highest filled 3.8949  lowest empty 4.9865
on the mesh  k = 0.2500 0.3333 0.0000  highest filled 3.8423  lowest empty 4.9059
at an edge   k = 0.0000 0.0000 0.5000  highest filled 3.8948  lowest empty 4.9863
at an edge   k = 0.2500 0.3333 0.0000  highest filled 3.8422  lowest empty 4.9059
```

The gap is 4.9059 − 3.8949 = 1.0110 eV.

At a target of 4.00 GPa the points were:

```
point 1
DAV:  14    -0.392956802426E+03   -0.75140E-06   -0.75923E-06  4472   0.282E-02
   1 F= -.39295680E+03 E0= -.39295680E+03  d E =-.253579E-72
  in kB      28.56418    30.01622    29.70150     0.00000     0.00000     0.42790
  largest force 123.6 meV/Å
point 2
DAV:  15    -0.392913599462E+03   -0.22993E-06   -0.72067E-06  4304   0.227E-02
   1 F= -.39291360E+03 E0= -.39291360E+03  d E =-.422371E-52
  in kB      30.44907    33.58914    32.37019     0.00000     0.00000    -0.12394
  largest force 258.6 meV/Å
point 3
DAV:  15    -0.392909650781E+03   -0.81006E-06   -0.77605E-06  4296   0.220E-02
   1 F= -.39290965E+03 E0= -.39290965E+03  d E =-.115275E-37
  in kB      36.36499    35.16437    35.21680     0.00000     0.00000     0.04796
  largest force 87.0 meV/Å
point 4
DAV:  12    -0.392918426439E+03    0.15013E-05   -0.13258E-06  3112   0.198E-02
   1 F= -.39291843E+03 E0= -.39291843E+03  d E =-.126924E-35
  in kB      34.60967    34.47713    34.79118     0.00000     0.00000     0.00718
  largest force 30.8 meV/Å
point 5
DAV:  11    -0.392919680717E+03    0.48588E-06   -0.58551E-06  4000   0.214E-02
   1 F= -.39291968E+03 E0= -.39291968E+03  d E =-.266086E-35
  in kB      34.26516    34.28546    34.15497     0.00000     0.00000     0.04582
  largest force 17.6 meV/Å
point 6
DAV:  11    -0.392918737028E+03   -0.29476E-06   -0.35209E-06  3224   0.190E-02
   1 F= -.39291874E+03 E0= -.39291874E+03  d E =-.312485E-34
  in kB      34.50490    34.41642    34.28069     0.00000     0.00000     0.04247
  largest force 17.0 meV/Å
point 7
DAV:  11    -0.392917656460E+03    0.64520E-06   -0.80029E-06  4064   0.294E-02
   1 F= -.39291766E+03 E0= -.39291766E+03  d E =-.665345E-34
  in kB      34.49528    34.45682    34.34240     0.00000     0.00000     0.02839
  largest force 9.0 meV/Å
```

The last point's cell, positions and forces are:

```
  volume of cell :      500.55
      direct lattice vectors                 reciprocal lattice vectors
     0.000000000 -5.378316749  0.000000000     0.000000000 -0.185931779  0.000000000
    -6.997607326 -0.000000000  0.000706771    -0.142906107 -0.000000000 -0.001162451
     0.108187943  0.000000000-13.300105823    -0.000007594 -0.000000000 -0.075187433

 POSITION                                       TOTAL-FORCE (eV/Angst)
 -----------------------------------------------------------------------------------
     -6.87079     -1.34458    -12.28784         0.000505      0.000000      0.000367
     -0.01863     -4.03374     -1.01156        -0.000505     -0.000000     -0.000367
     -6.47289     -1.34458     -4.37649        -0.001278     -0.000000      0.001454
     -0.41653     -4.03374     -8.92291         0.001278     -0.000000     -0.001454
     -6.03729     -1.34458     -6.97593        -0.001194     -0.000000     -0.001346
     -0.85213     -4.03374     -6.32347         0.001194      0.000000      0.001346
     -2.30546     -1.34458     -0.31773        -0.000480      0.000000     -0.000723
     -4.58396     -4.03374    -12.98167         0.000480      0.000000      0.000723
     -2.27320     -5.37338     -3.32057         0.001098     -0.000362     -0.000810
     -2.27320     -2.69409     -3.32057         0.001098      0.000362     -0.000810
     -4.61622     -0.00493     -9.97883        -0.001098      0.000362      0.000810
     -4.61622     -2.68422     -9.97883        -0.001098     -0.000362      0.000810
     -2.51769     -2.67479     -7.90702         0.000087     -0.000102      0.000827
     -1.97676     -0.00311    -11.30764        -0.000683     -0.000115      0.000326
     -4.91266     -2.69227     -1.99176         0.000683     -0.000115     -0.000326
     -4.37173     -5.36395     -5.39238        -0.000087     -0.000102     -0.000827
     -4.91266     -5.37520     -1.99176         0.000683      0.000115     -0.000326
     -4.37173     -2.70353     -5.39238        -0.000087      0.000102     -0.000827
     -2.51769     -0.01437     -7.90702         0.000087      0.000102      0.000827
     -1.97676     -2.68604    -11.30764        -0.000683      0.000115      0.000326
     -0.32233     -1.34458     -1.96253        -0.001250     -0.000000     -0.001304
     -6.91872     -4.03374     -3.97255        -0.001702      0.000000      0.001480
      0.02930     -1.34458     -9.32685         0.001702     -0.000000     -0.001480
     -6.56709     -4.03374    -11.33687         0.001250     -0.000000      0.001304
     -1.81315     -1.34458     -5.65483        -0.000725     -0.000000     -0.000759
     -5.07627     -4.03374     -7.64457         0.000725      0.000000      0.000759
     -4.45035     -1.34458    -12.30382         0.000687     -0.000000      0.002110
     -2.43907     -4.03374     -0.99558        -0.000687      0.000000     -0.002110
     -5.39226     -4.03374     -1.15934        -0.002687      0.000000      0.001402
     -5.30744     -1.34458     -5.51941        -0.008891      0.000000     -0.001077
     -1.58198     -4.03374     -7.77998         0.008891      0.000000      0.001077
     -1.49716     -1.34458    -12.14006         0.002687      0.000000     -0.001402
     -3.32722     -4.03374    -10.57073         0.001817      0.000000     -0.003117
     -3.56220     -1.34458     -2.72867        -0.001817     -0.000000      0.003117
     -3.30777     -4.03374     -4.29527         0.000074      0.000000      0.003370
     -3.58165     -1.34458     -9.00413        -0.000074      0.000000     -0.003370
 -----------------------------------------------------------------------------------
    total drift:                               -0.000000     -0.000000     -0.000000
```

The levels, in eV, are:

```
on the mesh  k = 0.0000 0.0000 0.5000  highest filled 4.2656  lowest empty 5.3163
on the mesh  k = 0.2500 0.3333 0.0000  highest filled 4.2058  lowest empty 5.2631
at an edge   k = 0.0000 0.0000 0.5000  highest filled 4.2656  lowest empty 5.3162
at an edge   k = 0.2500 0.3333 0.0000  highest filled 4.2058  lowest empty 5.2631
```

The gap is 5.2631 − 4.2656 = 0.9975 eV.

At a target of 7.00 GPa the points were:

```
point 1
DAV:  13    -0.392377850479E+03   -0.42777E-06   -0.90471E-06  4608   0.391E-02
   1 F= -.39237785E+03 E0= -.39237785E+03  d E =-.794387E-15
  in kB      55.52394    57.82573    57.72587     0.00000     0.00000     0.18001
  largest force 141.5 meV/Å
point 2
DAV:  15    -0.392243206837E+03   -0.14471E-05   -0.17645E-05  4968   0.320E-02
   1 F= -.39224321E+03 E0= -.39224321E+03  d E =-.670536E-18
  in kB      61.93467    63.76038    62.63414     0.00000     0.00000     0.02018
  largest force 153.7 meV/Å
point 3
DAV:  14    -0.392232181580E+03    0.10158E-05   -0.62540E-06  3864   0.219E-02
   1 F= -.39223218E+03 E0= -.39223218E+03  d E =-.167906E-11
  in kB      65.65760    64.88108    64.98980     0.00000     0.00000     0.15267
  largest force 57.8 meV/Å
point 4
DAV:  11    -0.392248467133E+03    0.68670E-06   -0.66429E-06  4216   0.255E-02
   1 F= -.39224847E+03 E0= -.39224847E+03  d E =-.406600E-21
  in kB      64.31675    64.18625    64.41815     0.00000     0.00000     0.00640
  largest force 26.0 meV/Å
point 5
DAV:  12    -0.392247119059E+03   -0.44041E-07   -0.18004E-06  2912   0.176E-02
   1 F= -.39224712E+03 E0= -.39224712E+03  d E =-.497528E-20
  in kB      64.01049    63.98179    63.93210     0.00000     0.00000    -0.00406
  largest force 8.7 meV/Å
```

The last point's cell, positions and forces are:

```
  volume of cell :      480.84
      direct lattice vectors                 reciprocal lattice vectors
    -0.000000000 -5.338508158  0.000000000     0.000000000 -0.187318249  0.000000000
    -6.901041715 -0.000000000 -0.004224948    -0.144904998  0.000000000 -0.001079976
     0.097272836  0.000000000-13.051512712     0.000046908 -0.000000000 -0.076619121

 POSITION                                       TOTAL-FORCE (eV/Angst)
 -----------------------------------------------------------------------------------
     -6.79551     -1.33463    -12.11622        -0.007852      0.000000      0.003678
     -0.00826     -4.00388     -0.93952         0.007852      0.000000     -0.003678
     -6.35719     -1.33463     -4.26837        -0.001642      0.000000      0.002242
     -0.44658     -4.00388     -8.78737         0.001642     -0.000000     -0.002242
     -5.98928     -1.33463     -6.86647        -0.004317     -0.000000     -0.001581
     -0.81449     -4.00388     -6.18927         0.004317      0.000000      0.001581
     -2.32243     -1.33463     -0.34785         0.003914     -0.000000      0.004833
     -4.48134     -4.00388    -12.70789        -0.003914     -0.000000     -0.004833
     -2.17118     -5.33284     -3.26656        -0.003385     -0.000450     -0.001518
     -2.17118     -2.67493     -3.26656        -0.003385      0.000450     -0.001518
     -4.63259     -0.00567     -9.78917         0.003385      0.000450      0.001518
     -4.63259     -2.66358     -9.78917         0.003385     -0.000450      0.001518
     -2.51899     -2.64779     -7.73414        -0.000048      0.001083     -0.000851
     -1.97700     -5.33693    -11.08838         0.001482     -0.002978     -0.004104
     -4.82677     -2.66767     -1.96736        -0.001482     -0.002978      0.004104
     -4.28478     -5.31705     -5.32160         0.000048      0.001083      0.000851
     -4.82677     -0.00158     -1.96736        -0.001482      0.002978      0.004104
     -4.28478     -2.69072     -5.32160         0.000048     -0.001083      0.000851
     -2.51899     -0.02146     -7.73414        -0.000048     -0.001083     -0.000851
     -1.97700     -2.67083    -11.08838         0.001482      0.002978     -0.004104
     -0.28811     -1.33463     -1.89491        -0.003593      0.000000     -0.000283
     -6.74837     -4.00388     -3.88795        -0.004701      0.000000      0.001802
     -0.05540     -1.33463     -9.16779         0.004701      0.000000     -0.001802
     -6.51566     -4.00388    -11.16083         0.003593     -0.000000      0.000283
     -1.73750     -1.33463     -5.55464        -0.000764      0.000000      0.002865
     -5.06627     -4.00388     -7.50110         0.000764     -0.000000     -0.002865
     -4.41589     -1.33463    -12.07123         0.001357     -0.000000      0.003141
     -2.38788     -4.00388     -0.98451        -0.001357     -0.000000     -0.003141
     -5.29249     -4.00388     -1.12450        -0.003628      0.000000      0.002570
     -5.21944     -1.33463     -5.43143        -0.002140     -0.000000     -0.002305
     -1.58433     -4.00388     -7.62431         0.002140     -0.000000      0.002305
     -1.51128     -1.33463    -11.93124         0.003628     -0.000000     -0.002570
     -3.33214     -4.00388    -10.36161         0.000277     -0.000000      0.003516
     -3.47163     -1.33463     -2.69412        -0.000277      0.000000     -0.003516
     -3.20832     -4.00388     -4.23912        -0.001891      0.000000     -0.001548
     -3.59545     -1.33463     -8.81662         0.001891      0.000000      0.001548
 -----------------------------------------------------------------------------------
    total drift:                                0.000000     -0.000000      0.000000
```

The levels, in eV, are:

```
on the mesh  k = 0.0000 0.0000 0.5000  highest filled 4.6307  lowest empty 5.6582
on the mesh  k = 0.2500 0.3333 0.0000  highest filled 4.5628  lowest empty 5.6215
at an edge   k = 0.0000 0.0000 0.5000  highest filled 4.6306  lowest empty 5.6584
at an edge   k = 0.2500 0.3333 0.0000  highest filled 4.5627  lowest empty 5.6216
```

The gap is 5.6215 − 4.6307 = 0.9908 eV.

Together, the points are:

| pressure (GPa) | volume (Å³/atom) | energy (meV/atom) | a, b, c (Å) | space group | gap (eV) | Cr–O (Å) | K–O (Å) | Pd–O (Å) |
| --- | --- | --- | --- | --- | --- | --- | --- | --- |
| 0.000 | 15.027 | 0.00 | 7.1770, 5.4390, 13.8586 | P21/m | 1.026 | 1.6472 | 2.8127 | 2.0076 |
| 1.512 | 14.519 | 2.34 | 7.1007, 5.4158, 13.5920 | P21/m | 1.011 | 1.6451 | 2.7840 | 2.0031 |
| 4.002 | 13.904 | 12.79 | 6.9976, 5.3783, 13.3005 | P21/m | 0.998 | 1.6421 | 2.7456 | 1.9956 |
| 6.981 | 13.357 | 31.41 | 6.9010, 5.3385, 13.0519 | P21/m | 0.991 | 1.6388 | 2.7099 | 1.9871 |

By 6.98 GPa the crystal's lengths have changed by -3.85% on average, and its mean bond lengths by -0.51% for Cr–O, -3.65% for K–O and -1.02% for Pd–O. The columns of bonds follow the same pairs of atoms at every pressure, those that at rest are within 1.2 times an atom's nearest distance and under 1 Å longer than the sum of the covalent radii, or else under 1.1 times that sum, counting only a cation's distances to anions.

The Birch–Murnaghan equation of third order is P = (3K/2)(x⁷ − x⁵)[1 + (3/4)(K′ − 4)(x² − 1)], with x = (V₀/V)^(1/3). With V₀ held at 15.027 Å³/atom, a fit to 4 points gives K = 39.0 ± 0.2 GPa and K′ = 7.27 ± 0.12, where the error bars are the standard errors of the fit. It returns the pressures 0.000 1.519 3.997 6.983 GPa, and misses none by more than 0.006. A single crystal under pressure has the same stress everywhere, so K should equal Reuss's bound from the elastic tensor, which is 39.1 GPa.

The parabola through the three points nearest to zero pressure gives the gap a slope of -11.2 ± 1.3 meV/GPa. Against the logarithm of the volume the slope, which is the gap's deformation potential, is +0.47 ± 0.01 eV. The error bar is the largest change as further points join the fit.

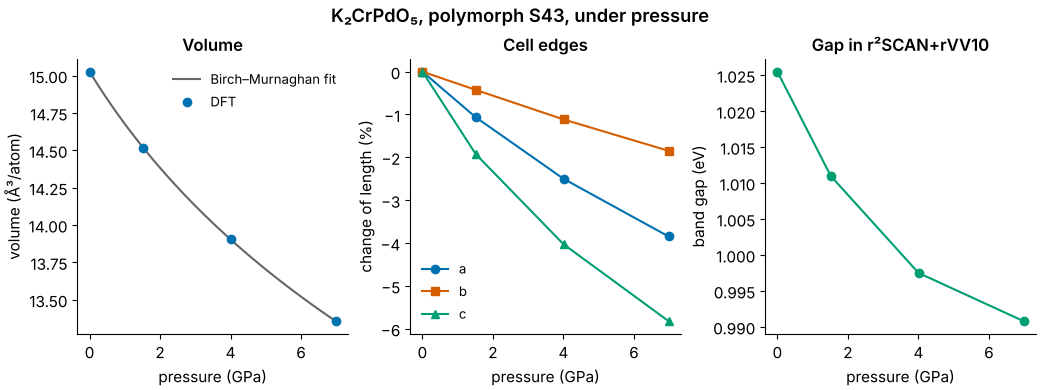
The volume of polymorph S43 against pressure (left), and the change in its cell's edges (middle) and its gap in DFT (right). That is the conventional P21/m cell of these runs, whose a, b and c at rest are 7.18, 5.44 and 13.86 Å. At 6.98 GPa the volume is 11.1% smaller than at rest.

### As a strained film

The (0 0 1) planes are the lattice's most widely spaced, with the normal (0.00, 0.00, 1.00), and are the one orientation tried for a film. That plane is stretched or squeezed equally in all directions, as a substrate would hold it, with a positive misfit for a stretch, while the atoms, the thickness and the tilt of the cell's third axis relax. The cell is bulk crystal, with no surface or interface.

At a misfit of -2.0% the points were:

```
point 1
DAV:  16    -0.392934625709E+03    0.13486E-05   -0.18813E-06  3368   0.259E-02
   1 F= -.39293463E+03 E0= -.39293463E+03  d E =-.489710E-23
  in kB      59.26912    66.18860    26.46602     0.00000     0.00000    -2.75588
  largest force 1354.2 meV/Å
point 2
DAV:  15    -0.393201232421E+03    0.89203E-07   -0.53040E-06  3936   0.258E-02
   1 F= -.39320123E+03 E0= -.39320123E+03  d E =-.113276E-14
  in kB      19.60939    28.93409    -1.58123     0.00000     0.00000    -0.60797
  largest force 78.6 meV/Å
point 3
DAV:  12    -0.393208614021E+03    0.56055E-06   -0.16484E-05  4928   0.273E-02
   1 F= -.39320861E+03 E0= -.39320861E+03  d E =-.266048E-73
  in kB      14.74308    24.81804    -5.03237     0.00000     0.00000     0.13459
  largest force 34.6 meV/Å
point 4
DAV:  12    -0.393206955792E+03    0.17240E-05   -0.42812E-06  3776   0.266E-02
   1 F= -.39320696E+03 E0= -.39320696E+03  d E =-.121192E-61
  in kB      15.11055    23.75671    -5.57149     0.00000     0.00000     0.12055
  largest force 56.9 meV/Å
point 5
DAV:  12    -0.393209323530E+03   -0.82133E-06   -0.26124E-06  3568   0.161E-02
   1 F= -.39320932E+03 E0= -.39320932E+03  d E =-.657300E-61
  in kB      14.82286    24.43534    -5.48674     0.00000     0.00000    -0.00883
  largest force 16.8 meV/Å
point 6
DAV:  12    -0.393208856761E+03    0.38389E-06   -0.24509E-06  3400   0.186E-02
   1 F= -.39320886E+03 E0= -.39320886E+03  d E =-.351073E-57
  in kB      15.30200    24.39685    -5.39494     0.00000     0.00000    -0.06169
  largest force 33.4 meV/Å
point 7
DAV:  11    -0.393209409478E+03   -0.11417E-05   -0.16977E-05  5272   0.350E-02
   1 F= -.39320941E+03 E0= -.39320941E+03  d E =-.492409E-56
  in kB      15.05857    24.53934    -5.32687     0.00000     0.00000     0.00899
  largest force 4.4 meV/Å
```

The last point's cell, positions and forces are:

```
  volume of cell :      528.78
      direct lattice vectors                 reciprocal lattice vectors
     0.000000000 -5.330195800  0.000000000     0.000000000 -0.187610369  0.000000000
    -7.033489133  0.000000000  0.009187049    -0.142178596 -0.000000000 -0.001263641
     0.125360033 -0.000000000-14.104891888    -0.000092606 -0.000000000 -0.070898212

 POSITION                                       TOTAL-FORCE (eV/Angst)
 -----------------------------------------------------------------------------------
     -6.81859     -1.33255    -12.83096        -0.000435     -0.000000      0.000332
     -0.08954     -3.99765     -1.26474         0.000435     -0.000000     -0.000332
     -6.56287     -1.33255     -4.72704        -0.003440     -0.000000      0.001132
     -0.34526     -3.99765     -9.36867         0.003440     -0.000000     -0.001132
     -6.04899     -1.33255     -7.34621        -0.001139     -0.000000     -0.003386
     -0.85914     -3.99765     -6.74950         0.001139      0.000000      0.003386
     -2.16436     -1.33255     -0.23904        -0.000129      0.000000     -0.001221
     -4.74377     -3.99765    -13.85666         0.000129      0.000000      0.001221
     -2.37604     -5.32495     -3.53872        -0.000315      0.000139     -0.000424
     -2.37604     -2.67035     -3.53872        -0.000315     -0.000139     -0.000424
     -4.53209     -0.00525    -10.55698         0.000315     -0.000139      0.000424
     -4.53209     -2.65985    -10.55698         0.000315      0.000139      0.000424
     -2.47855     -2.64983     -8.39373        -0.000456      0.000961      0.000027
     -1.94304     -0.00031    -12.00702        -0.000999      0.000110     -0.001215
     -4.96508     -2.66541     -2.08868         0.000999      0.000110      0.001215
     -4.42957     -5.31493     -5.70197         0.000456      0.000961     -0.000027
     -4.96508     -5.32988     -2.08868         0.000999     -0.000110      0.001215
     -4.42957     -2.68036     -5.70197         0.000456     -0.000961     -0.000027
     -2.47855     -0.01527     -8.39373        -0.000456     -0.000961      0.000027
     -1.94304     -2.66478    -12.00702        -0.000999     -0.000110     -0.001215
     -0.40243     -1.33255     -2.20789        -0.001794     -0.000000     -0.001612
     -0.02170     -3.99765     -4.27219        -0.000944      0.000000      0.001314
     -6.88643     -1.33255     -9.82352         0.000944     -0.000000     -0.001314
     -6.50570     -3.99765    -11.88781         0.001794     -0.000000      0.001612
     -1.91243     -1.33255     -6.00483        -0.002561     -0.000000     -0.000580
     -4.99569     -3.99765     -8.09087         0.002561     -0.000000      0.000580
     -4.38581     -1.33255    -13.00214        -0.001102      0.000000     -0.003255
     -2.52232     -3.99765     -1.09356         0.001102     -0.000000      0.003255
     -5.49302     -3.99765     -1.27088         0.000464      0.000000      0.001669
     -5.37860     -1.33255     -5.85962        -0.002896     -0.000000      0.003367
     -1.52953     -3.99765     -8.23609         0.002896     -0.000000     -0.003367
     -1.41511     -1.33255    -12.82483        -0.000464     -0.000000     -0.001669
     -3.26533     -3.99765    -11.20425        -0.001259     -0.000000     -0.000691
     -3.64280     -1.33255     -2.89146         0.001259     -0.000000      0.000691
     -3.40485     -3.99765     -4.53496        -0.000370      0.000000     -0.002455
     -3.50328     -1.33255     -9.56074         0.000370      0.000000      0.002455
 -----------------------------------------------------------------------------------
    total drift:                               -0.000000     -0.000000     -0.000000
```

The levels, in eV, are:

```
on the mesh  k = 0.0000 0.0000 0.5000  highest filled 3.7996  lowest empty 4.9262
on the mesh  k = 0.2500 0.3333 0.0000  highest filled 3.7383  lowest empty 4.8251
at an edge   k = 0.0000 0.0000 0.5000  highest filled 3.7998  lowest empty 4.9262
at an edge   k = 0.2500 0.3333 0.0000  highest filled 3.7384  lowest empty 4.8251
```

The gap is 4.8251 − 3.7998 = 1.0253 eV.

At a misfit of +2.0% the points were:

```
point 1
DAV:  15    -0.393204497421E+03    0.52332E-06   -0.20604E-06  3440   0.170E-02
   1 F= -.39320450E+03 E0= -.39320450E+03  d E =-.222831E-50
  in kB     -18.31525   -31.56409    -3.86462     0.00000     0.00000    -0.08103
  largest force 66.9 meV/Å
point 2
DAV:  15    -0.393225680018E+03    0.16011E-06   -0.30804E-06  3576   0.195E-02
   1 F= -.39322568E+03 E0= -.39322568E+03  d E =-.337530E-36
  in kB     -23.91832   -33.07788    -7.61512     0.00000     0.00000    -0.50183
  largest force 275.7 meV/Å
point 3
DAV:  14    -0.393232380021E+03   -0.11463E-05   -0.89801E-06  5200   0.204E-02
   1 F= -.39323238E+03 E0= -.39323238E+03  d E =-.176982E-28
  in kB     -20.68855   -31.54455    -4.79553     0.00000     0.00000     0.04050
  largest force 52.1 meV/Å
point 4
DAV:  14    -0.393233222622E+03    0.36307E-08   -0.87688E-06  4000   0.213E-02
   1 F= -.39323322E+03 E0= -.39323322E+03  d E =-.163863E-27
  in kB     -20.32640   -31.45564    -4.99854     0.00000     0.00000     0.24765
  largest force 51.8 meV/Å
point 5
DAV:  12    -0.393234208918E+03   -0.21591E-06   -0.21851E-06  3296   0.182E-02
   1 F= -.39323421E+03 E0= -.39323421E+03  d E =-.306848E-29
  in kB     -21.14829   -31.77788    -5.21397     0.00000     0.00000     0.07850
  largest force 30.5 meV/Å
point 6
DAV:  11    -0.393234189801E+03    0.22486E-06   -0.10920E-05  4440   0.298E-02
   1 F= -.39323419E+03 E0= -.39323419E+03  d E =-.215686E-28
  in kB     -21.20227   -31.82286    -5.16880     0.00000     0.00000    -0.03862
  largest force 20.7 meV/Å
point 7
DAV:  11    -0.393234295624E+03   -0.11083E-05   -0.14361E-05  4928   0.310E-02
   1 F= -.39323430E+03 E0= -.39323430E+03  d E =-.845171E-29
  in kB     -21.05193   -31.71755    -5.08240     0.00000     0.00000     0.04906
  largest force 10.7 meV/Å
point 8
DAV:  10    -0.393234295584E+03   -0.38165E-06   -0.15120E-05  5264   0.260E-02
   1 F= -.39323430E+03 E0= -.39323430E+03  d E =-.138123E-28
  in kB     -21.02324   -31.69944    -4.98632     0.00000     0.00000     0.02694
  largest force 28.9 meV/Å
point 9
DAV:  11    -0.393234376362E+03    0.59488E-07   -0.21824E-06  2936   0.161E-02
   1 F= -.39323438E+03 E0= -.39323438E+03  d E =-.517442E-28
  in kB     -21.07162   -31.77281    -5.14229     0.00000     0.00000     0.02490
  largest force 9.7 meV/Å
```

The last point's cell, positions and forces are:

```
  volume of cell :      553.48
      direct lattice vectors                 reciprocal lattice vectors
     0.000000000 -5.547754800  0.000000000    -0.000000000 -0.180253100  0.000000000
    -7.320530884  0.000000000 -0.009610580    -0.136600890 -0.000000000 -0.000932693
     0.093052292 -0.000000000-13.628305814     0.000096330  0.000000000 -0.073376034

 POSITION                                       TOTAL-FORCE (eV/Angst)
 -----------------------------------------------------------------------------------
     -7.22475     -1.38694    -12.39028        -0.002073     -0.000000     -0.000729
     -0.00273     -4.16082     -1.24764         0.002073     -0.000000      0.000729
     -6.84867     -1.38694     -4.57811        -0.001770     -0.000000      0.001678
     -0.37881     -4.16082     -9.05981         0.001770     -0.000000     -0.001678
     -6.15814     -1.38694     -7.13379        -0.001541     -0.000000     -0.003503
     -1.06934     -4.16082     -6.50412         0.001541     -0.000000      0.003503
     -2.26050     -1.38694     -0.24631         0.001373     -0.000000      0.003496
     -4.96698     -4.16082    -13.39160        -0.001373     -0.000000     -0.003496
     -2.55126     -5.54287     -3.39024        -0.000300      0.000104     -0.000198
     -2.55126     -2.77876     -3.39024        -0.000300     -0.000104     -0.000198
     -4.67622     -0.00489    -10.24767         0.000300     -0.000104      0.000198
     -4.67622     -2.76899    -10.24767         0.000300      0.000104      0.000198
     -2.57212     -2.78512     -8.21728        -0.000970      0.000752      0.000448
     -2.08053     -0.02224    -11.58186         0.001288     -0.000227      0.001522
     -5.14695     -2.79612     -2.05606        -0.001288     -0.000227     -0.001522
     -4.65536     -0.01125     -5.42063         0.000970      0.000752     -0.000448
     -5.14695     -5.52551     -2.05606        -0.001288      0.000227     -0.001522
     -4.65536     -2.76263     -5.42063         0.000970     -0.000752     -0.000448
     -2.57212     -5.53651     -8.21728        -0.000970     -0.000752      0.000448
     -2.08053     -2.75163    -11.58186         0.001288      0.000227      0.001522
     -0.40117     -1.38694     -2.09020        -0.002141     -0.000000     -0.000643
     -0.14152     -4.16082     -4.13060        -0.000544     -0.000000      0.000440
     -7.08595     -1.38694     -9.50731         0.000544     -0.000000     -0.000440
     -6.82631     -4.16082    -11.54771         0.002141     -0.000000      0.000643
     -2.05387     -1.38694     -5.79915         0.000708     -0.000000      0.000021
     -5.17361     -4.16082     -7.83877        -0.000708     -0.000000     -0.000021
     -4.66477     -1.38694    -12.65198         0.001350     -0.000000      0.001438
     -2.56271     -4.16082     -0.98593        -0.001350     -0.000000     -0.001438
     -5.67915     -4.16082     -1.28167        -0.001544     -0.000000      0.000708
     -5.57291     -1.38694     -5.61305         0.004024     -0.000000      0.001080
     -1.65456     -4.16082     -8.02486        -0.004024     -0.000000     -0.001080
     -1.54833     -1.38694    -12.35625         0.001544     -0.000000     -0.000708
     -3.41563     -4.16082    -10.85773         0.009286     -0.000000      0.002687
     -3.81185     -1.38694     -2.78018        -0.009286     -0.000000     -0.002687
     -3.59465     -4.16082     -4.34123        -0.007277     -0.000000      0.002670
     -3.63283     -1.38694     -9.29668         0.007277     -0.000000     -0.002670
 -----------------------------------------------------------------------------------
    total drift:                               -0.000000      0.000000     -0.000000
```

The levels, in eV, are:

```
on the mesh  k = 0.0000 0.0000 0.5000  highest filled 3.4266  lowest empty 4.5467
on the mesh  k = 0.2500 0.3333 0.0000  highest filled 3.3923  lowest empty 4.4541
at an edge   k = 0.0000 0.0000 0.5000  highest filled 3.4265  lowest empty 4.5467
at an edge   k = 0.2500 0.3333 0.0000  highest filled 3.3922  lowest empty 4.4541
```

The gap is 4.4541 − 3.4266 = 1.0275 eV.

The stress that the unstrained cell keeps does work on any strain, which would favour one sign. So the strain energy is the energy less V₀ σ₀:ε, where ε is the whole strain of the relaxed cell. Together, the points are:

| misfit (%) | energy (meV/atom) | strain energy (meV/atom) | from the elastic tensor (meV/atom) | mean tension in the plane (GPa) | strain along the normal (%) | space group | gap (eV) |
| --- | --- | --- | --- | --- | --- | --- | --- |
| -2.0 | 4.68 | 4.58 | 4.31 | -2.503 | 1.78 | P21/m | 1.025 |
| 0.0 | 0.00 | 0.00 | 0.00 | 0.000 | 0.00 | P21/m | 1.026 |
| 2.0 | 3.99 | 4.09 | 4.31 | 2.144 | -1.66 | P21/m | 1.028 |

The elastic tensor gives this plane a biaxial modulus M of 115.0 GPa, an energy of M e² per volume, and a strain along the normal of -0.89 e. The strain energies depart from that as the response stops being linear.

A strain can split a band edge or change which band it is, so the gap's slope is given for each side, from the unstrained point and the nearest other. For each 1% by which the misfit rises it is 0 meV when squeezed and +1 meV when stretched.

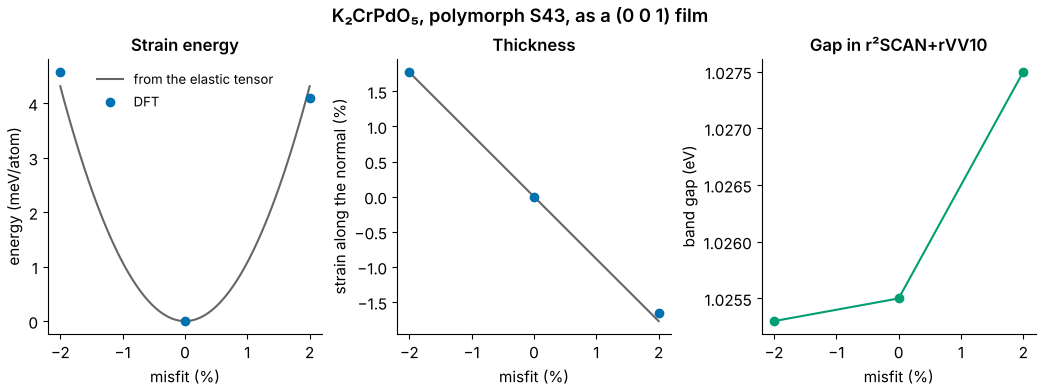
The strain energy of polymorph S43 when its (0 0 1) plane is stretched or squeezed equally in all directions (left), and its strain along the normal (middle) and its gap in DFT (right). The grey lines are what the elastic tensor predicts.

### How far to trust it

The error bars are those of the fits, and leave out the functional's error and the effect of temperature. These runs follow this polymorph alone, in its own cell and symmetry, so they would miss most transitions. These gaps are those of r²SCAN+rVV10, which are usually too small, so their changes mean more than their sizes.
